# The electronic structure of NaLi6Cr8CuO28, state by state (part 1 of 2)

The nominal charges in NaLi6Cr8CuO28 are Na +1, Li +1, Cr +6, Cu +1 and O -2. A search with a learned interatomic potential found its low states, of which a few were chosen to stand for the rest. The states were relaxed in DFT (VASP 6.6.1, r²SCAN+rVV10, PAW, a cutoff of 600 eV, no spin-orbit coupling and no U), keeping their symmetry. They were picked by the potential's energies, as the lowest states of the close polymorphs and of some unlike ones, with samples of the orderings, so some low states are left out. The relaxations used a coarser k-mesh than the final energies and bands. A structure is given by its space group, its conventional cell in Å and degrees, and one atom of each site, with its Wyckoff position and fractional coordinates. Wave vectors and meshes refer to the primitive cell that was calculated, which isn't always the one printed. An atom's neighbours are those within 1.2 times the distance of its nearest, with each distance scaled by the two atoms' covalent radii, and any within the sum of those radii.

F1-1, one ordering of polymorph F1, has 44 atoms in the cell that was calculated.
Its relaxation, from the learned potential's structure, with the volume in Å³/atom, the pressure in GPa, the largest force in eV/Å and the energy in meV/atom above the last step's:
12.575 -2.81 0.726 +3.78
12.326 -2.19 0.724 +3.07
12.238 +0.12 0.160 +0.36
12.305 +0.16 0.131 +0.14
12.289 -0.08 0.044 0.00
12.282 -0.02 0.027 0.00
Relaxed:
P1; a 7.965, b 7.985, c 9.953, α 76.1, β 76.9, γ 62.5
Na 0.688 0.111 0.382
Li 0.547 0.699 0.630
Li 0.245 0.409 0.386
Li 0.416 0.848 0.121
Li 0.004 0.173 0.133
Li 0.122 0.557 0.883
Li 0.835 0.985 0.863
Cr 0.224 0.067 0.824
Cr 0.183 0.020 0.426
Cr 0.929 0.784 0.588
Cr 0.044 0.745 0.161
Cr 0.780 0.523 0.322
Cr 0.743 0.475 0.931
Cr 0.502 0.229 0.077
Cr 0.446 0.333 0.671
Cu 0.915 0.328 0.626
O 0.260 0.276 0.766
O 0.396 0.894 0.758
O 0.366 0.854 0.488
O 0.127 0.223 0.479
O 0.022 0.113 0.771
O 0.942 0.764 0.752
O 0.455 0.330 0.507
O 0.983 0.971 0.491
O 0.070 0.587 0.530
O 0.259 0.679 0.184
O 0.909 0.946 0.216
O 0.715 0.846 0.560
O 0.741 0.499 0.493
O 0.215 0.042 0.257
O 0.990 0.559 0.264
O 0.810 0.332 0.271
O 0.943 0.435 0.975
O 0.574 0.658 0.987
O 0.607 0.705 0.259
O 0.450 0.239 0.243
O 0.021 0.769 0.999
O 0.708 0.269 0.007
O 0.560 0.021 0.043
O 0.647 0.184 0.725
O 0.388 0.544 0.699
O 0.327 0.386 0.998
O 0.205 0.023 0.992
O 0.756 0.502 0.760
Na has 6 O at 2.25–2.47 Å; Li has 4 to 6 O at 1.97–2.45 Å (uncounted ones from 2.44); Cr has 4 O at 1.58–1.77 Å; Cu has 4 O at 1.93–1.96 Å.
By those neighbours, no two Na share an anion; the Li polyhedra share corners and edges with one another and form isolated groups and chains; the Cr polyhedra share corners with one another and form isolated groups; no two Cu share an anion. All the bonds between cations and anions together form a three-dimensional network.

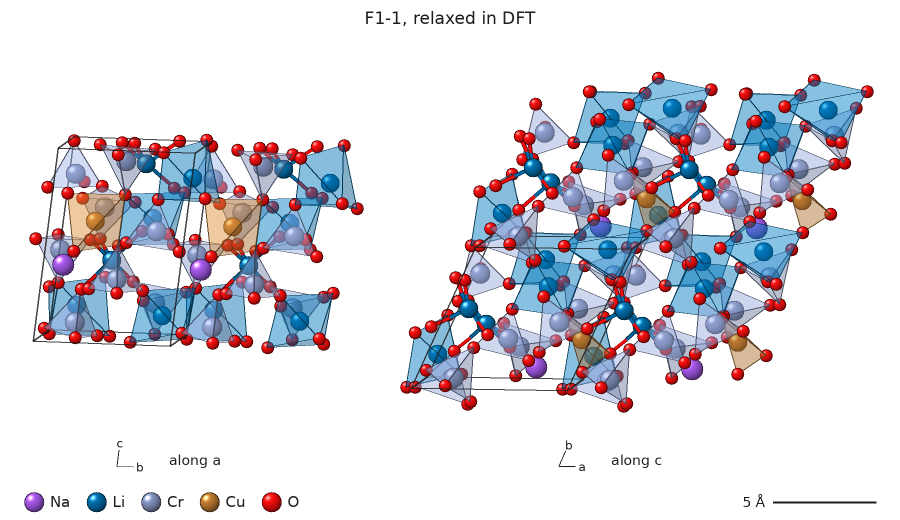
F1-1, relaxed in DFT, seen along a (left) and along c (right), with its conventional cell outlined. Polyhedra are drawn round Li, Cr and Cu where four to nine neighbours enclose it, and the bonds of Na are left out.

Volume 12.28 Å³/atom. Energy +1.8 meV/atom above DFT's lowest, where the learned potential had 0.0 above its own lowest of these.
On the final k-mesh, 4×4×3, the largest force is 0.025 eV/Å.
The gap is 0.84 eV, and direct to within rounding.
The valence top lies at k = (0.000, 0.500, 0.000) in the calculated cell's axes, and is 54% Cu d, 21% O p and 20% Cr d. Its inverse masses along x, y and z are 0.10, 0.29 and 0.33 per electron mass.
The conduction bottom lies at k = (0.500, 0.000, 0.000) in the calculated cell's axes, and is 74% Cr d and 21% O p. Its inverse masses along x, y and z are 0.34, 0.05 and 0.23 per electron mass.
The relaxation and the bands in r²SCAN+rVV10 took 5631 s on 16 CPU cores (AMD EPYC).
In our DFT code, on that code's own k-mesh, r²SCAN without rVV10 gives a gap of 0.86 eV and the hybrid with 23.7% exact exchange 2.14 eV. That share is 1/ε∞, with ε∞ = 4.22 from r²SCAN's linear response for S64, since this one's own ε∞ wasn't calculated. Adding the shift gives 2.12 eV.
The density of states per eV and atom, smeared by 0.1 eV, against the energy in eV from the valence top. An orbital's share counts only what lies in the atoms' spheres. Energies with no states are left out. Columns: total, O p, Cr d, Cu d.
-6.8: 0.14 0.07 0.04 0.00
-6.6: 0.69 0.36 0.20 0.00
-6.4: 0.34 0.18 0.10 0.00
-6.2: 0.55 0.26 0.15 0.00
-6.0: 0.88 0.42 0.24 0.01
-5.8: 0.91 0.44 0.25 0.01
-5.6: 1.01 0.49 0.27 0.01
-5.4: 1.09 0.53 0.30 0.01
-5.2: 1.06 0.53 0.30 0.01
-5.0: 0.91 0.46 0.24 0.01
-4.8: 0.82 0.42 0.20 0.01
-4.6: 0.71 0.38 0.17 0.01
-4.4: 0.60 0.33 0.11 0.01
-4.2: 0.62 0.37 0.07 0.01
-4.0: 0.69 0.42 0.06 0.01
-3.8: 0.77 0.49 0.05 0.01
-3.6: 0.71 0.46 0.04 0.01
-3.4: 0.63 0.42 0.03 0.01
-3.2: 0.62 0.41 0.02 0.01
-3.0: 0.60 0.40 0.02 0.02
-2.8: 0.78 0.54 0.02 0.02
-2.6: 0.84 0.59 0.02 0.02
-2.4: 0.93 0.68 0.01 0.01
-2.2: 0.90 0.67 0.01 0.01
-2.0: 0.86 0.65 0.01 0.02
-1.8: 0.43 0.33 0.00 0.00
-1.6: 0.02 0.01 0.00 0.00
-1.4: 0.01 0.00 0.00 0.01
-1.2: 0.32 0.05 0.01 0.24
-1.0: 0.53 0.09 0.01 0.39
-0.8: 0.05 0.01 0.00 0.04
-0.2: 0.07 0.01 0.02 0.04
0.0: 0.15 0.03 0.03 0.07
0.2: 0.01 0.00 0.00 0.00
0.8: 0.14 0.03 0.09 0.00
1.0: 0.49 0.11 0.30 0.00
1.2: 0.81 0.20 0.49 0.01
1.4: 0.81 0.21 0.49 0.01
1.6: 0.57 0.15 0.34 0.01
1.8: 0.48 0.13 0.29 0.01
2.0: 0.41 0.11 0.24 0.01
2.2: 0.46 0.11 0.28 0.00
2.4: 0.36 0.09 0.22 0.00
2.6: 0.03 0.01 0.02 0.00
2.8: 0.01 0.00 0.00 0.00
3.0: 0.30 0.08 0.16 0.00
3.2: 0.88 0.24 0.47 0.00
3.4: 0.70 0.19 0.37 0.00
3.6: 0.90 0.26 0.46 0.00
3.8: 1.19 0.36 0.60 0.00
4.0: 0.54 0.17 0.27 0.00
4.2: 0.02 0.01 0.01 0.00
5.8: 0.02 0.00 0.00 0.00
6.0: 0.04 0.00 0.00 0.00
6.2: 0.03 0.00 0.00 0.00
6.4: 0.04 0.00 0.00 0.00
6.6: 0.07 0.01 0.00 0.00
6.8: 0.08 0.01 0.00 0.00
7.0: 0.06 0.01 0.00 0.00
7.2: 0.09 0.01 0.00 0.00
7.4: 0.11 0.02 0.00 0.00
7.6: 0.11 0.02 0.00 0.00
7.8: 0.11 0.02 0.00 0.00
8.0: 0.10 0.02 0.00 0.00
8.2: 0.17 0.03 0.00 0.00
8.4: 0.16 0.03 0.00 0.00
8.6: 0.15 0.02 0.00 0.00
8.8: 0.19 0.03 0.00 0.00

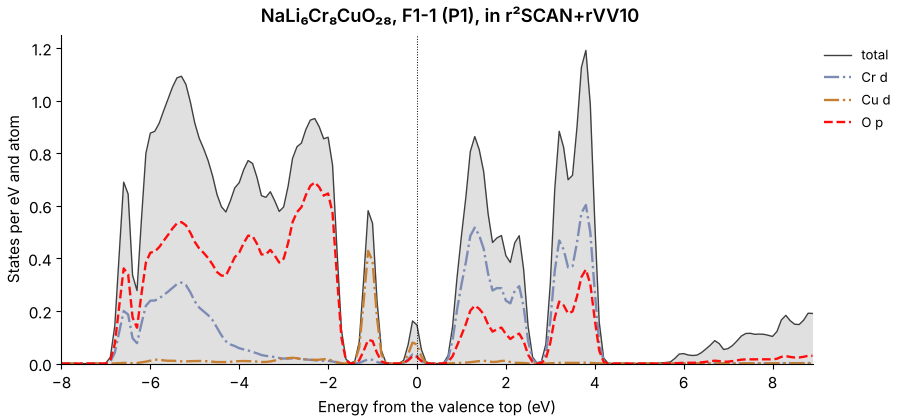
Density of states of F1-1, smeared by 0.1 eV. The gap on the k-mesh is 0.84 eV. The valence top has most weight on Cu d, and the conduction bottom on Cr d. No bands along a path were calculated for this cell of 44 atoms.

F1-25, an ordering of polymorph F1, has 44 atoms in the cell that was calculated.
Relaxed:
P1; a 7.761, b 8.065, c 10.086, α 75.5, β 75.9, γ 63.1
Na 0.027 0.188 0.121
Li 0.710 0.126 0.363
Li 0.276 0.431 0.385
Li 0.901 0.318 0.629
Li 0.173 0.606 0.862
Li 0.833 0.990 0.857
Li 0.479 0.881 0.109
Cr 0.927 0.768 0.173
Cr 0.942 0.800 0.577
Cr 0.197 0.037 0.425
Cr 0.256 0.981 0.844
Cr 0.495 0.257 0.667
Cr 0.529 0.271 0.073
Cr 0.788 0.504 0.909
Cr 0.660 0.546 0.337
Cu 0.551 0.700 0.635
O 0.709 0.733 0.226
O 0.095 0.589 0.243
O 0.083 0.605 0.523
O 0.718 0.856 0.562
O 0.889 0.958 0.223
O 0.270 0.039 0.260
O 0.695 0.528 0.495
O 0.989 0.989 0.468
O 0.365 0.875 0.510
O 0.351 0.775 0.795
O 0.041 0.105 0.800
O 0.132 0.240 0.468
O 0.498 0.265 0.505
O 0.965 0.789 0.735
O 0.408 0.093 0.762
O 0.714 0.191 0.699
O 0.581 0.077 0.019
O 0.349 0.440 0.007
O 0.359 0.461 0.710
O 0.757 0.520 0.750
O 0.252 0.956 0.008
O 0.737 0.320 0.016
O 0.012 0.444 0.921
O 0.798 0.347 0.284
O 0.437 0.602 0.330
O 0.649 0.697 0.968
O 0.981 0.787 0.006
O 0.485 0.251 0.240
Na has 6 O at 2.24–2.48 Å; Li has 5 or 6 O at 1.99–2.32 Å; Cr has 4 O at 1.59–1.78 Å; Cu has 5 O at 1.94–2.08 Å.
By those neighbours, no two Na share an anion; the Li polyhedra share corners and edges with one another and form isolated groups; the Cr polyhedra share corners with one another and form isolated groups; no two Cu share an anion. All the bonds between cations and anions together form a three-dimensional network.
Volume 12.24 Å³/atom. Energy +2.1 meV/atom above DFT's lowest, where the learned potential had +3.6 above its own lowest of these.
On the final k-mesh, 4×3×3, the largest force is 0.023 eV/Å.
The gap is 0.86 eV, and the smallest direct one 0.87 eV.
The valence top lies at k = (0.500, 0.000, 0.000) in the calculated cell's axes, and is 60% Cu d, 18% O p and 18% Cr d. Its inverse masses along x, y and z are 0.18, 0.12 and 0.01 per electron mass.
The conduction bottom lies at k = (0.500, 0.333, 0.000) in the calculated cell's axes, and is 72% Cr d and 24% O p. Its inverse masses along x, y and z are 0.06, 0.06 and 0.21 per electron mass.
The relaxation and the bands in r²SCAN+rVV10 took 10491 s on 16 CPU cores (Intel(R) Xeon(R) Processor @ 2.80GHz), not counting earlier runs of it.
In our DFT code, on that code's own k-mesh, r²SCAN without rVV10 gives a gap of 0.87 eV and the hybrid with 23.7% exact exchange 2.23 eV. That share is 1/ε∞, with ε∞ = 4.22 from r²SCAN's linear response for S64, since this one's own ε∞ wasn't calculated. Adding the shift gives 2.22 eV.

F1-40, an ordering of polymorph F1, has 44 atoms in the cell that was calculated.
Relaxed:
P1; a 7.703, b 8.030, c 10.103, α 77.1, β 75.5, γ 63.2
Na 0.624 0.015 0.388
Li 0.895 0.326 0.625
Li 0.545 0.684 0.641
Li 0.181 0.607 0.864
Li 0.831 0.990 0.856
Li 0.467 0.893 0.103
Li 0.006 0.157 0.147
Cr 0.938 0.772 0.172
Cr 0.951 0.782 0.586
Cr 0.195 0.032 0.420
Cr 0.240 0.010 0.844
Cr 0.491 0.274 0.661
Cr 0.534 0.274 0.069
Cr 0.793 0.496 0.918
Cr 0.680 0.548 0.330
Cu 0.280 0.443 0.379
O 0.710 0.755 0.240
O 0.111 0.594 0.239
O 0.091 0.579 0.531
O 0.723 0.833 0.586
O 0.906 0.964 0.220
O 0.253 0.039 0.254
O 0.709 0.518 0.489
O 0.004 0.959 0.473
O 0.382 0.889 0.491
O 0.346 0.801 0.802
O 0.026 0.115 0.797
O 0.121 0.240 0.464
O 0.481 0.275 0.501
O 0.985 0.782 0.738
O 0.380 0.134 0.765
O 0.718 0.183 0.685
O 0.583 0.080 0.013
O 0.370 0.448 0.994
O 0.382 0.485 0.699
O 0.753 0.507 0.765
O 0.220 0.001 0.008
O 0.753 0.305 0.027
O 0.018 0.449 0.916
O 0.837 0.368 0.257
O 0.457 0.593 0.318
O 0.648 0.687 0.983
O 0.985 0.785 0.006
O 0.461 0.263 0.235
Na has 6 O at 2.27–2.59 Å; Li has 5 or 6 O at 1.96–2.34 Å; Cr has 4 O at 1.59–1.79 Å; Cu has 6 O at 1.97–2.35 Å.
By those neighbours, no two Na share an anion; the Li polyhedra share corners and edges with one another and form chains; the Cr polyhedra share corners with one another and form isolated groups; no two Cu share an anion. All the bonds between cations and anions together form a three-dimensional network.
Volume 12.17 Å³/atom. Energy +2.4 meV/atom above DFT's lowest, where the learned potential had +5.6 above its own lowest of these.
On the final k-mesh, 4×3×3, the largest force is 0.041 eV/Å.
The gap is 0.82 eV, and direct to within 0.005 eV.
The valence top lies at k = (0.500, 0.000, 0.000) in the calculated cell's axes, and is 62% Cu d, 20% O p and 14% Cr d. Its inverse masses along x, y and z are 0.22, 0.23 and 0.29 per electron mass.
The conduction bottom lies at k = (-0.250, 0.333, 0.000) in the calculated cell's axes, and is 71% Cr d and 25% O p. Its inverse masses along x, y and z are 0.03, 0.12 and 0.24 per electron mass.
The relaxation and the bands in r²SCAN+rVV10 took 10425 s on 16 CPU cores (AMD EPYC), not counting earlier runs of it.
In our DFT code, on that code's own k-mesh, r²SCAN without rVV10 gives a gap of 0.83 eV and the hybrid with 23.7% exact exchange 2.21 eV. That share is 1/ε∞, with ε∞ = 4.22 from r²SCAN's linear response for S64, since this one's own ε∞ wasn't calculated. Adding the shift gives 2.20 eV.

F1-8, an ordering of polymorph F1, has 44 atoms in the cell that was calculated.
Relaxed:
P1; a 7.967, b 8.006, c 9.970, α 76.9, β 76.2, γ 62.4
Na 0.133 0.554 0.871
Li 0.910 0.313 0.627
Li 0.554 0.699 0.621
Li 0.700 0.137 0.363
Li 0.266 0.416 0.386
Li 0.411 0.833 0.126
Li 0.835 0.995 0.868
Cr 0.230 0.063 0.821
Cr 0.180 0.033 0.429
Cr 0.920 0.808 0.576
Cr 0.025 0.757 0.170
Cr 0.772 0.517 0.324
Cr 0.728 0.466 0.925
Cr 0.501 0.207 0.091
Cr 0.462 0.319 0.663
Cu 0.052 0.213 0.124
O 0.271 0.267 0.754
O 0.406 0.884 0.761
O 0.352 0.857 0.493
O 0.148 0.230 0.474
O 0.033 0.097 0.775
O 0.917 0.787 0.742
O 0.490 0.309 0.498
O 0.967 0.006 0.493
O 0.081 0.619 0.514
O 0.241 0.689 0.193
O 0.885 0.948 0.238
O 0.715 0.858 0.541
O 0.737 0.494 0.493
O 0.219 0.043 0.258
O 0.971 0.567 0.260
O 0.831 0.314 0.269
O 0.928 0.412 0.981
O 0.558 0.644 0.990
O 0.589 0.680 0.265
O 0.484 0.232 0.251
O 0.005 0.793 0.007
O 0.681 0.264 0.982
O 0.569 0.991 0.069
O 0.656 0.176 0.724
O 0.400 0.531 0.694
O 0.296 0.338 0.040
O 0.211 0.031 0.991
O 0.756 0.506 0.757
Na has 6 O at 2.26–2.47 Å; Li has 4 to 6 O at 1.98–2.34 Å (uncounted ones from 2.43); Cr has 4 O at 1.58–1.77 Å; Cu has 4 O at 1.93–1.97 Å.
By those neighbours, no two Na share an anion; the Li polyhedra share corners and edges with one another and form isolated groups; the Cr polyhedra share corners with one another and form isolated groups; no two Cu share an anion. All the bonds between cations and anions together form a three-dimensional network.
Volume 12.33 Å³/atom. Energy +2.0 meV/atom above DFT's lowest, where the learned potential had +0.8 above its own lowest of these.
On the final k-mesh, 4×4×3, the largest force is 0.022 eV/Å.
The gap is 0.85 eV, and direct.
The valence top lies at k = (0.500, 0.000, 0.000) in the calculated cell's axes, and is 54% Cu d, 22% O p and 20% Cr d. Its inverse masses along x, y and z are 0.24, 0.25 and 0.29 per electron mass.
The conduction bottom lies at k = (0.500, 0.000, 0.000) in the calculated cell's axes, and is 74% Cr d and 21% O p. Its inverse masses along x, y and z are 0.34, 0.05 and 0.25 per electron mass.
The relaxation and the bands in r²SCAN+rVV10 took 10679 s on 16 CPU cores (Intel(R) Xeon(R) Processor).
In our DFT code, on that code's own k-mesh, r²SCAN without rVV10 gives a gap of 0.87 eV and the hybrid with 23.7% exact exchange 2.15 eV. That share is 1/ε∞, with ε∞ = 4.22 from r²SCAN's linear response for S64, since this one's own ε∞ wasn't calculated. Adding the shift gives 2.13 eV.

F1-SQS, a special quasirandom structure of polymorph F1, has 44 atoms in the cell that was calculated.
Relaxed:
P1; a 7.696, b 7.993, c 10.218, α 75.6, β 76.8, γ 63.2
Na 0.524 0.666 0.644
Li 0.975 0.376 0.610
Li 0.706 0.135 0.367
Li 0.266 0.408 0.383
Li 0.430 0.871 0.110
Li 0.995 0.179 0.128
Li 0.175 0.601 0.870
Cr 0.167 0.034 0.835
Cr 0.176 0.032 0.410
Cr 0.930 0.792 0.580
Cr 0.035 0.757 0.165
Cr 0.791 0.517 0.326
Cr 0.784 0.506 0.922
Cr 0.525 0.262 0.086
Cr 0.429 0.264 0.672
Cu 0.775 0.931 0.892
O 0.224 0.209 0.712
O 0.296 0.822 0.802
O 0.351 0.855 0.476
O 0.143 0.224 0.458
O 0.941 0.095 0.824
O 0.957 0.777 0.737
O 0.494 0.278 0.508
O 0.964 0.989 0.473
O 0.076 0.593 0.526
O 0.260 0.713 0.165
O 0.893 0.954 0.222
O 0.709 0.841 0.568
O 0.749 0.491 0.490
O 0.221 0.051 0.246
O 0.005 0.560 0.273
O 0.826 0.325 0.277
O 0.004 0.448 0.947
O 0.644 0.718 0.956
O 0.616 0.694 0.258
O 0.476 0.253 0.251
O 0.988 0.773 0.013
O 0.725 0.327 0.032
O 0.584 0.056 0.043
O 0.602 0.098 0.754
O 0.367 0.464 0.719
O 0.346 0.421 0.012
O 0.195 0.045 0.985
O 0.782 0.496 0.766
Na has 6 O at 2.22–2.32 Å; Li has 5 or 6 O at 1.98–2.24 Å; Cr has 4 O at 1.58–1.77 Å; Cu has 6 O at 1.97–2.24 Å.
By those neighbours, no two Na share an anion; the Li polyhedra share edges with one another and form isolated groups; the Cr polyhedra share corners with one another and form isolated groups; no two Cu share an anion. All the bonds between cations and anions together form a three-dimensional network.
Volume 12.24 Å³/atom. Energy +6.2 meV/atom above DFT's lowest, where the learned potential had +5.2 above its own lowest of these.
On the final k-mesh, 4×4×3, the largest force is 0.035 eV/Å.
The gap is 0.87 eV, and the smallest direct one 0.88 eV.
The valence top lies at k = (0.500, 0.000, 0.000) in the calculated cell's axes, and is 63% Cu d, 18% O p and 15% Cr d. Its inverse masses along x, y and z are 0.21, 0.17 and 0.12 per electron mass.
The conduction bottom lies at k = (0.500, 0.000, 0.333) in the calculated cell's axes, and is 73% Cr d and 24% O p. Its inverse masses along x, y and z are 0.14, 0.17 and 0.07 per electron mass.
The relaxation and the bands in r²SCAN+rVV10 took 8708 s on 16 CPU cores (Intel(R) Xeon(R) Processor).
In our DFT code, on that code's own k-mesh, r²SCAN without rVV10 gives a gap of 0.89 eV and the hybrid with 23.7% exact exchange 2.31 eV. That share is 1/ε∞, with ε∞ = 4.22 from r²SCAN's linear response for S64, since this one's own ε∞ wasn't calculated. Adding the shift gives 2.29 eV.

F2-1, one ordering of polymorph F2, has 44 atoms in the cell that was calculated.
Its relaxation, from the learned potential's structure, with the volume in Å³/atom, the pressure in GPa, the largest force in eV/Å and the energy in meV/atom above the last step's:
12.358 -2.86 0.654 +3.99
12.113 -2.01 0.643 +2.95
12.058 +0.02 0.099 +0.23
12.061 +0.15 0.039 +0.07
12.091 +0.03 0.038 0.00
Relaxed:
P1; a 7.178, b 8.180, c 9.339, α 87.0, β 76.8, γ 85.8
Na 0.949 0.637 0.024
Li 0.391 0.533 0.979
Li 0.970 0.657 0.521
Li 0.865 0.013 0.479
Li 0.454 0.144 0.018
Li 0.356 0.522 0.478
Li 0.867 0.026 0.986
Cr 0.667 0.363 0.203
Cr 0.235 0.823 0.715
Cr 0.093 0.350 0.285
Cr 0.655 0.809 0.795
Cr 0.750 0.314 0.721
Cr 0.168 0.875 0.201
Cr 0.173 0.295 0.800
Cr 0.575 0.870 0.285
Cu 0.468 0.154 0.519
O 0.291 0.326 0.629
O 0.640 0.971 0.891
O 0.815 0.470 0.616
O 0.055 0.871 0.846
O 0.780 0.836 0.629
O 0.569 0.363 0.852
O 0.425 0.746 0.795
O 0.940 0.234 0.804
O 0.278 0.148 0.875
O 0.683 0.199 0.111
O 0.512 0.707 0.381
O 0.182 0.677 0.622
O 0.043 0.836 0.366
O 0.297 0.980 0.606
O 0.146 0.493 0.378
O 0.639 0.002 0.390
O 0.572 0.512 0.122
O 0.056 0.013 0.121
O 0.751 0.830 0.149
O 0.539 0.337 0.371
O 0.385 0.960 0.209
O 0.897 0.423 0.208
O 0.039 0.191 0.390
O 0.691 0.175 0.624
O 0.752 0.658 0.871
O 0.213 0.711 0.107
O 0.271 0.307 0.150
O 0.165 0.459 0.890
Na has 6 O at 2.23–2.51 Å; Li has 5 or 6 O at 1.98–2.45 Å; Cr has 4 O at 1.59–1.78 Å; Cu has 5 O at 1.94–2.08 Å.
By those neighbours, no two Na share an anion; the Li polyhedra share edges with one another and form isolated groups; the Cr polyhedra share corners with one another and form isolated groups; no two Cu share an anion. All the bonds between cations and anions together form a three-dimensional network.

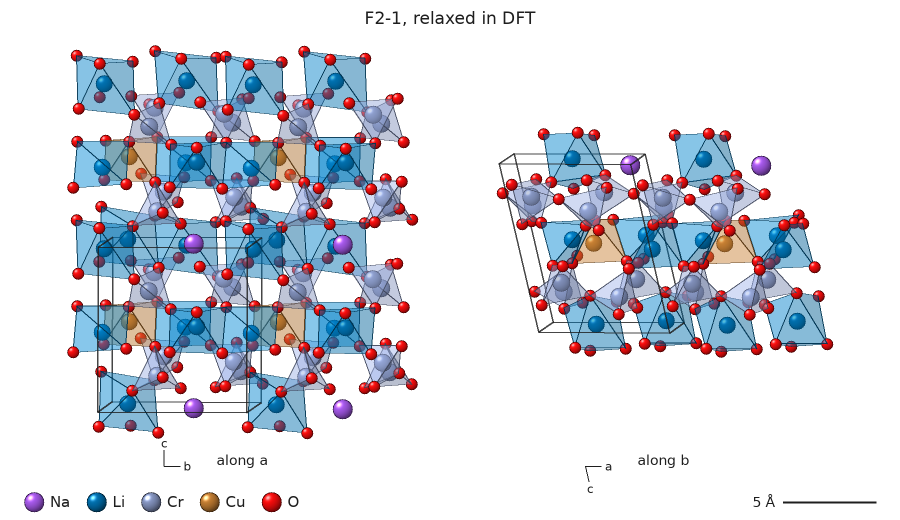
F2-1, relaxed in DFT, seen along a (left) and along b (right), with its conventional cell outlined. Polyhedra are drawn round Li, Cr and Cu, and the bonds of Na are left out.

Volume 12.09 Å³/atom. Energy +1.1 meV/atom above DFT's lowest, where the learned potential had 0.0 above its own lowest of these.
On the final k-mesh, 4×3×3, the largest force is 0.046 eV/Å.
The gap is 0.82 eV, and the smallest direct one 0.85 eV.
The valence top lies at k = (0.250, -0.333, 0.333) in the calculated cell's axes, and is 57% Cu d, 20% O p and 19% Cr d. Its inverse masses along x, y and z are 0.03, 0.11 and 0.10 per electron mass.
The conduction bottom lies at k = (0.500, 0.333, 0.000) in the calculated cell's axes, and is 72% Cr d and 23% O p. Its inverse masses along x, y and z are 0.49, 0.16 and 0.24 per electron mass.
The relaxation and the bands in r²SCAN+rVV10 took 5530 s on 16 CPU cores (AMD EPYC).
In our DFT code, on that code's own k-mesh, r²SCAN without rVV10 gives a gap of 0.83 eV and the hybrid with 23.7% exact exchange 2.18 eV. That share is 1/ε∞, with ε∞ = 4.22 from r²SCAN's linear response for S64, since this one's own ε∞ wasn't calculated. Adding the shift gives 2.18 eV.
The density of states per eV and atom, smeared by 0.1 eV, against the energy in eV from the valence top. An orbital's share counts only what lies in the atoms' spheres. Energies with no states are left out. Columns: total, O p, Cr d, Cu d.
-7.0: 0.01 0.00 0.00 0.00
-6.8: 0.24 0.12 0.07 0.00
-6.6: 0.51 0.27 0.15 0.00
-6.4: 0.51 0.26 0.15 0.00
-6.2: 0.78 0.38 0.22 0.01
-6.0: 0.91 0.44 0.25 0.01
-5.8: 1.00 0.48 0.27 0.01
-5.6: 1.07 0.52 0.29 0.01
-5.4: 1.09 0.54 0.30 0.01
-5.2: 0.95 0.48 0.25 0.01
-5.0: 0.85 0.44 0.20 0.01
-4.8: 0.85 0.45 0.20 0.01
-4.6: 0.66 0.36 0.13 0.01
-4.4: 0.59 0.34 0.09 0.01
-4.2: 0.58 0.35 0.06 0.01
-4.0: 0.72 0.45 0.05 0.01
-3.8: 0.75 0.48 0.04 0.01
-3.6: 0.70 0.45 0.04 0.01
-3.4: 0.66 0.43 0.03 0.01
-3.2: 0.58 0.39 0.02 0.01
-3.0: 0.67 0.46 0.02 0.01
-2.8: 0.75 0.52 0.02 0.02
-2.6: 0.80 0.57 0.02 0.02
-2.4: 0.87 0.64 0.02 0.02
-2.2: 0.90 0.67 0.01 0.01
-2.0: 0.74 0.57 0.01 0.01
-1.8: 0.32 0.25 0.00 0.01
-1.6: 0.01 0.01 0.00 0.00
-1.4: 0.02 0.00 0.00 0.01
-1.2: 0.31 0.05 0.01 0.23
-1.0: 0.33 0.05 0.01 0.24
-0.8: 0.12 0.02 0.01 0.08
-0.6: 0.12 0.02 0.01 0.08
-0.2: 0.04 0.01 0.01 0.02
0.0: 0.18 0.03 0.03 0.09
0.2: 0.02 0.00 0.00 0.01
0.8: 0.12 0.03 0.08 0.00
1.0: 0.65 0.15 0.40 0.01
1.2: 0.94 0.23 0.57 0.01
1.4: 0.80 0.21 0.47 0.01
1.6: 0.49 0.13 0.29 0.01
1.8: 0.56 0.16 0.33 0.01
2.0: 0.21 0.05 0.13 0.00
2.2: 0.50 0.12 0.30 0.00
2.4: 0.25 0.06 0.15 0.00
2.6: 0.01 0.00 0.01 0.00
2.8: 0.18 0.05 0.10 0.00
3.0: 0.63 0.17 0.33 0.00
3.2: 0.70 0.19 0.37 0.00
3.4: 0.83 0.23 0.43 0.00
3.6: 1.22 0.35 0.62 0.00
3.8: 0.87 0.26 0.44 0.00
4.0: 0.13 0.04 0.06 0.00
5.6: 0.01 0.00 0.00 0.00
5.8: 0.03 0.00 0.00 0.00
6.0: 0.03 0.00 0.00 0.00
6.2: 0.06 0.01 0.00 0.00
6.4: 0.03 0.00 0.00 0.00
6.6: 0.05 0.01 0.00 0.00
6.8: 0.08 0.01 0.00 0.00
7.0: 0.12 0.02 0.00 0.00
7.2: 0.07 0.01 0.00 0.00
7.4: 0.09 0.01 0.00 0.00
7.6: 0.12 0.02 0.00 0.00
7.8: 0.12 0.02 0.00 0.00
8.0: 0.14 0.02 0.00 0.00
8.2: 0.10 0.02 0.00 0.00
8.4: 0.14 0.02 0.00 0.00
8.6: 0.18 0.03 0.00 0.00
8.8: 0.15 0.02 0.00 0.00
9.0: 0.12 0.02 0.00 0.00
9.2: 0.13 0.02 0.00 0.00

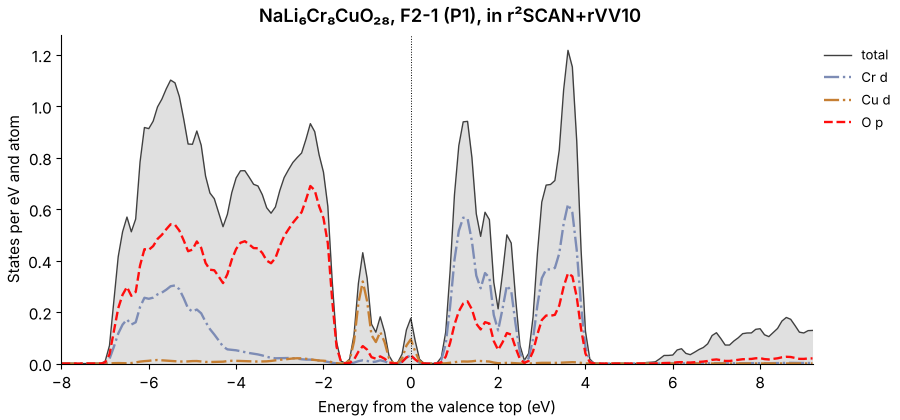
Density of states of F2-1, smeared by 0.1 eV. The gap on the k-mesh is 0.82 eV. The valence top has most weight on Cu d, and the conduction bottom on Cr d. No bands along a path were calculated for this cell of 44 atoms.

F2-3, an ordering of polymorph F2, has 44 atoms in the cell that was calculated.
Its relaxation, from the learned potential's structure, with the volume in Å³/atom, the pressure in GPa, the largest force in eV/Å and the energy in meV/atom above the last step's:
12.357 -2.93 0.586 +4.28
12.112 -2.06 0.571 +3.02
12.060 -0.23 0.709 +1.20
12.021 +1.16 0.324 +0.91
12.085 -0.08 0.157 +0.10
12.080 -0.15 0.039 0.00
Relaxed:
P1; a 7.190, b 8.165, c 9.335, α 86.9, β 76.7, γ 85.8
Na 0.949 0.637 0.023
Li 0.473 0.157 0.527
Li 0.388 0.526 0.986
Li 0.861 0.018 0.478
Li 0.455 0.144 0.019
Li 0.360 0.515 0.480
Li 0.870 0.030 0.981
Cr 0.670 0.363 0.204
Cr 0.233 0.821 0.716
Cr 0.095 0.350 0.283
Cr 0.654 0.808 0.795
Cr 0.753 0.317 0.720
Cr 0.167 0.874 0.202
Cr 0.174 0.297 0.799
Cr 0.574 0.869 0.287
Cu 0.967 0.653 0.514
O 0.289 0.330 0.630
O 0.642 0.971 0.889
O 0.818 0.477 0.614
O 0.052 0.869 0.848
O 0.782 0.832 0.626
O 0.571 0.365 0.851
O 0.425 0.745 0.795
O 0.940 0.237 0.805
O 0.281 0.149 0.873
O 0.685 0.199 0.111
O 0.508 0.708 0.385
O 0.178 0.674 0.624
O 0.037 0.833 0.368
O 0.291 0.976 0.607
O 0.143 0.494 0.383
O 0.639 0.001 0.387
O 0.575 0.513 0.122
O 0.056 0.010 0.120
O 0.749 0.825 0.152
O 0.544 0.338 0.370
O 0.384 0.958 0.209
O 0.898 0.424 0.207
O 0.043 0.188 0.384
O 0.697 0.178 0.622
O 0.749 0.657 0.872
O 0.213 0.708 0.109
O 0.275 0.314 0.146
O 0.165 0.460 0.891
Na has 6 O at 2.22–2.47 Å; Li has 5 or 6 O at 1.99–2.45 Å; Cr has 4 O at 1.59–1.79 Å; Cu has 5 O at 1.93–2.06 Å.
By those neighbours, no two Na share an anion; the Li polyhedra share edges with one another and form isolated groups; the Cr polyhedra share corners with one another and form isolated groups; no two Cu share an anion. All the bonds between cations and anions together form a three-dimensional network.

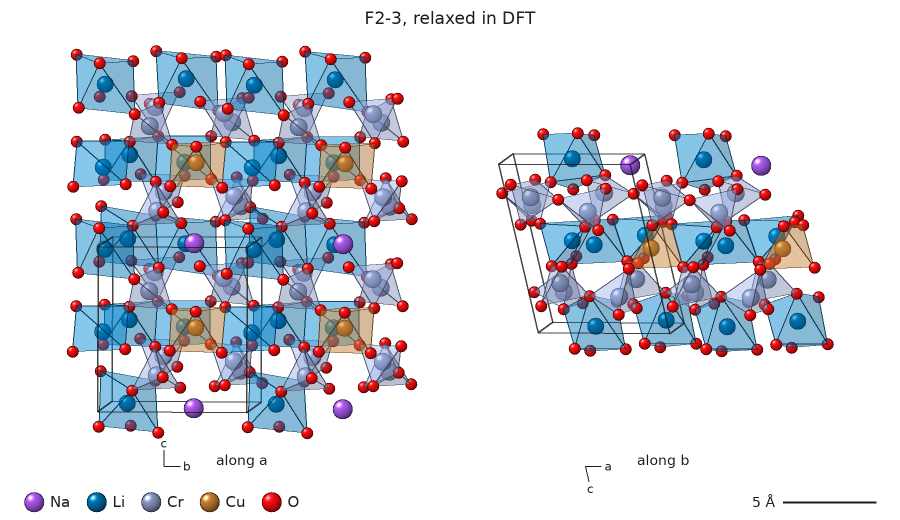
F2-3, relaxed in DFT, seen along a (left) and along b (right), with its conventional cell outlined. Polyhedra are drawn round Li, Cr and Cu, and the bonds of Na are left out.

Volume 12.08 Å³/atom. Energy +1.5 meV/atom above DFT's lowest, where the learned potential had +0.4 above its own lowest of these.
On the final k-mesh, 4×3×3, the largest force is 0.041 eV/Å.
The gap is 0.87 eV, and the smallest direct one 0.90 eV.
The valence top lies at k = (0.500, -0.333, 0.333) in the calculated cell's axes, and is 60% Cu d, 19% O p and 18% Cr d. Its inverse masses along x, y and z are 0.04, 0.16 and 0.13 per electron mass.
The conduction bottom lies at k = (0.500, 0.333, 0.000) in the calculated cell's axes, and is 72% Cr d and 23% O p. Its inverse masses along x, y and z are 0.51, 0.17 and 0.32 per electron mass.
The relaxation and the bands in r²SCAN+rVV10 took 8578 s on 16 CPU cores (AMD EPYC).
In our DFT code, on that code's own k-mesh, r²SCAN without rVV10 gives a gap of 0.87 eV and the hybrid with 23.7% exact exchange 2.26 eV. That share is 1/ε∞, with ε∞ = 4.22 from r²SCAN's linear response for S64, since this one's own ε∞ wasn't calculated. Adding the shift gives 2.26 eV.
The density of states per eV and atom, smeared by 0.1 eV, against the energy in eV from the valence top. An orbital's share counts only what lies in the atoms' spheres. Energies with no states are left out. Columns: total, O p, Cr p, Cr d, Cu d.
-6.8: 0.13 0.07 0.00 0.03 0.00
-6.6: 0.49 0.26 0.01 0.14 0.00
-6.4: 0.54 0.28 0.01 0.16 0.00
-6.2: 0.66 0.32 0.00 0.19 0.01
-6.0: 0.94 0.46 0.00 0.26 0.01
-5.8: 0.97 0.47 0.01 0.26 0.01
-5.6: 1.03 0.50 0.01 0.27 0.01
-5.4: 1.13 0.56 0.01 0.31 0.01
-5.2: 0.97 0.49 0.01 0.27 0.01
-5.0: 0.84 0.43 0.01 0.20 0.01
-4.8: 0.88 0.46 0.01 0.20 0.01
-4.6: 0.68 0.37 0.01 0.15 0.01
-4.4: 0.62 0.36 0.01 0.10 0.01
-4.2: 0.55 0.32 0.01 0.06 0.01
-4.0: 0.69 0.42 0.02 0.05 0.01
-3.8: 0.74 0.47 0.03 0.04 0.01
-3.6: 0.72 0.46 0.03 0.04 0.01
-3.4: 0.68 0.45 0.02 0.03 0.01
-3.2: 0.57 0.38 0.02 0.02 0.01
-3.0: 0.69 0.46 0.02 0.02 0.02
-2.8: 0.75 0.52 0.02 0.02 0.02
-2.6: 0.74 0.52 0.01 0.02 0.02
-2.4: 0.83 0.60 0.01 0.02 0.02
-2.2: 0.96 0.72 0.01 0.02 0.02
-2.0: 0.79 0.60 0.01 0.01 0.01
-1.8: 0.45 0.34 0.00 0.00 0.01
-1.6: 0.03 0.02 0.00 0.00 0.00
-1.4: 0.01 0.00 0.00 0.00 0.01
-1.2: 0.21 0.03 0.00 0.01 0.16
-1.0: 0.38 0.06 0.00 0.01 0.28
-0.8: 0.10 0.02 0.00 0.00 0.07
-0.6: 0.18 0.03 0.00 0.01 0.12
-0.4: 0.04 0.01 0.00 0.00 0.02
-0.2: 0.04 0.01 0.00 0.01 0.02
0.0: 0.17 0.03 0.00 0.03 0.10
0.2: 0.01 0.00 0.00 0.00 0.01
0.8: 0.06 0.01 0.00 0.04 0.00
1.0: 0.52 0.12 0.00 0.32 0.01
1.2: 0.93 0.23 0.00 0.56 0.01
1.4: 0.89 0.23 0.00 0.53 0.01
1.6: 0.51 0.14 0.00 0.30 0.01
1.8: 0.61 0.17 0.00 0.37 0.01
2.0: 0.18 0.05 0.00 0.11 0.00
2.2: 0.51 0.12 0.00 0.31 0.00
2.4: 0.33 0.08 0.00 0.20 0.00
2.6: 0.01 0.00 0.00 0.01 0.00
2.8: 0.16 0.04 0.00 0.08 0.00
3.0: 0.50 0.13 0.01 0.26 0.00
3.2: 0.71 0.19 0.02 0.37 0.00
3.4: 0.77 0.21 0.03 0.40 0.00
3.6: 1.12 0.32 0.04 0.57 0.01
3.8: 1.07 0.32 0.04 0.55 0.01
4.0: 0.21 0.06 0.01 0.11 0.00
5.6: 0.01 0.00 0.00 0.00 0.00
5.8: 0.03 0.00 0.00 0.00 0.00
6.0: 0.04 0.00 0.00 0.00 0.00
6.2: 0.06 0.01 0.00 0.00 0.00
6.4: 0.05 0.01 0.00 0.00 0.00
6.6: 0.05 0.01 0.00 0.00 0.00
6.8: 0.05 0.01 0.00 0.00 0.00
7.0: 0.09 0.01 0.00 0.00 0.00
7.2: 0.10 0.01 0.00 0.00 0.00
7.4: 0.08 0.01 0.00 0.00 0.00
7.6: 0.12 0.02 0.00 0.00 0.00
7.8: 0.10 0.01 0.00 0.00 0.00
8.0: 0.15 0.02 0.00 0.00 0.00
8.2: 0.10 0.01 0.00 0.00 0.00
8.4: 0.13 0.02 0.00 0.00 0.00
8.6: 0.15 0.02 0.00 0.00 0.00
8.8: 0.14 0.02 0.00 0.00 0.00
9.0: 0.15 0.02 0.00 0.00 0.00
9.2: 0.15 0.02 0.00 0.00 0.00

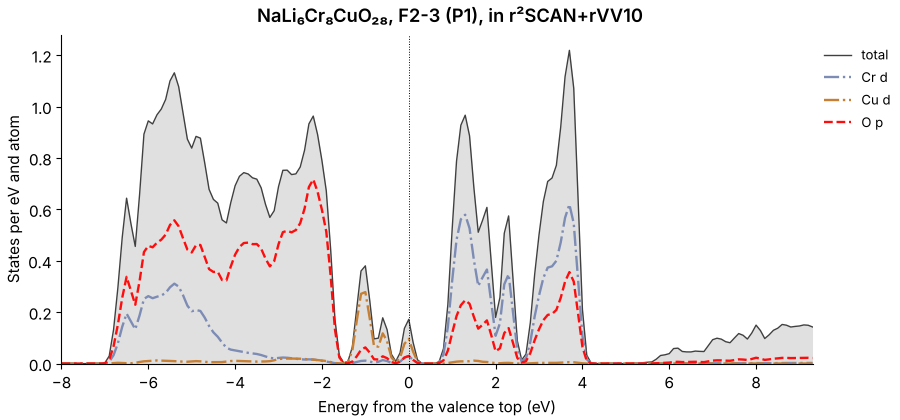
Density of states of F2-3, smeared by 0.1 eV. The gap on the k-mesh is 0.87 eV. The valence top has most weight on Cu d, and the conduction bottom on Cr d. No bands along a path were calculated for this cell of 44 atoms.

F2-5, an ordering of polymorph F2, has 44 atoms in the cell that was calculated.
Relaxed:
P1; a 7.162, b 8.211, c 9.329, α 87.5, β 77.0, γ 85.4
Na 0.886 0.046 0.976
Li 0.474 0.156 0.523
Li 0.377 0.530 0.983
Li 0.969 0.655 0.522
Li 0.862 0.014 0.483
Li 0.436 0.138 0.023
Li 0.359 0.517 0.475
Cr 0.653 0.375 0.204
Cr 0.258 0.807 0.713
Cr 0.077 0.356 0.282
Cr 0.665 0.797 0.801
Cr 0.735 0.326 0.717
Cr 0.174 0.861 0.207
Cr 0.161 0.316 0.799
Cr 0.602 0.847 0.284
Cu 0.967 0.658 0.005
O 0.285 0.338 0.633
O 0.622 0.961 0.897
O 0.787 0.482 0.611
O 0.078 0.851 0.848
O 0.792 0.834 0.638
O 0.554 0.370 0.850
O 0.446 0.718 0.793
O 0.929 0.259 0.797
O 0.253 0.167 0.882
O 0.660 0.213 0.110
O 0.548 0.694 0.393
O 0.195 0.676 0.611
O 0.050 0.834 0.373
O 0.323 0.967 0.617
O 0.136 0.495 0.378
O 0.654 0.994 0.376
O 0.543 0.523 0.133
O 0.081 0.014 0.132
O 0.785 0.799 0.150
O 0.541 0.341 0.373
O 0.407 0.917 0.206
O 0.887 0.434 0.197
O 0.013 0.202 0.387
O 0.686 0.179 0.625
O 0.775 0.655 0.884
O 0.182 0.699 0.106
O 0.258 0.305 0.152
O 0.144 0.483 0.893
Na has 6 O at 2.23–2.58 Å; Li has 5 O at 1.98–2.42 Å (uncounted ones from 2.45); Cr has 4 O at 1.59–1.78 Å; Cu has 5 O at 1.96–2.19 Å.
By those neighbours, no two Na share an anion; the Li polyhedra share edges with one another and form isolated groups and chains; the Cr polyhedra share corners with one another and form isolated groups; no two Cu share an anion. All the bonds between cations and anions together form a three-dimensional network.
Volume 12.11 Å³/atom. Energy +3.5 meV/atom above DFT's lowest, where the learned potential had +1.6 above its own lowest of these.
On the final k-mesh, 4×3×3, the largest force is 0.032 eV/Å.
The gap is 0.82 eV, and the smallest direct one 0.90 eV.
The valence top lies at k = (0.000, -0.333, 0.333) in the calculated cell's axes, and is 62% Cu d, 19% O p and 16% Cr d. Its inverse masses along x, y and z are 0.24, 0.05 and 0.03 per electron mass.
The conduction bottom lies at k = (0.500, 0.333, 0.000) in the calculated cell's axes, and is 72% Cr d and 23% O p. Its inverse masses along x, y and z are 0.35, 0.25 and 0.36 per electron mass.
The relaxation and the bands in r²SCAN+rVV10 took 9929 s on 16 CPU cores (AMD EPYC).
In our DFT code, on that code's own k-mesh, r²SCAN without rVV10 gives a gap of 0.81 eV and the hybrid with 23.7% exact exchange 2.17 eV. That share is 1/ε∞, with ε∞ = 4.22 from r²SCAN's linear response for S64, since this one's own ε∞ wasn't calculated. Adding the shift gives 2.18 eV.

F2-7, an ordering of polymorph F2, has 44 atoms in the cell that was calculated.
Relaxed:
P1; a 7.176, b 8.199, c 9.339, α 87.7, β 76.8, γ 85.6
Na 0.383 0.536 0.983
Li 0.467 0.157 0.524
Li 0.974 0.654 0.520
Li 0.858 0.014 0.473
Li 0.458 0.141 0.020
Li 0.363 0.516 0.480
Li 0.880 0.043 0.975
Cr 0.675 0.359 0.208
Cr 0.239 0.825 0.717
Cr 0.100 0.346 0.289
Cr 0.662 0.810 0.796
Cr 0.754 0.306 0.712
Cr 0.153 0.874 0.201
Cr 0.159 0.307 0.803
Cr 0.580 0.854 0.277
Cu 0.949 0.667 0.998
O 0.286 0.342 0.639
O 0.646 0.975 0.890
O 0.818 0.466 0.615
O 0.056 0.869 0.852
O 0.787 0.832 0.630
O 0.576 0.351 0.845
O 0.431 0.749 0.796
O 0.942 0.222 0.793
O 0.267 0.170 0.886
O 0.688 0.199 0.108
O 0.515 0.701 0.383
O 0.186 0.683 0.620
O 0.041 0.840 0.370
O 0.297 0.983 0.616
O 0.153 0.495 0.378
O 0.637 0.993 0.374
O 0.583 0.512 0.133
O 0.047 0.023 0.130
O 0.764 0.801 0.146
O 0.547 0.333 0.373
O 0.390 0.929 0.192
O 0.904 0.414 0.214
O 0.051 0.192 0.398
O 0.693 0.172 0.612
O 0.757 0.659 0.879
O 0.156 0.712 0.105
O 0.279 0.300 0.155
O 0.113 0.476 0.896
Na has 6 O at 2.21–2.51 Å; Li has 5 or 6 O at 1.98–2.39 Å; Cr has 4 O at 1.59–1.78 Å; Cu has 5 O at 1.96–2.17 Å.
By those neighbours, no two Na share an anion; the Li polyhedra share edges with one another and form isolated groups and chains; the Cr polyhedra share corners with one another and form isolated groups; no two Cu share an anion. All the bonds between cations and anions together form a three-dimensional network.
Volume 12.12 Å³/atom. Energy +4.1 meV/atom above DFT's lowest, where the learned potential had +2.5 above its own lowest of these.
On the final k-mesh, 4×3×3, the largest force is 0.043 eV/Å.
The gap is 0.84 eV, and the smallest direct one 0.90 eV.
The valence top lies at k = (0.000, -0.333, 0.333) in the calculated cell's axes, and is 63% Cu d, 18% O p and 16% Cr d. Its inverse masses along x, y and z are 0.19, 0.02 and 0.04 per electron mass.
The conduction bottom lies at k = (0.500, 0.333, 0.000) in the calculated cell's axes, and is 72% Cr d and 24% O p. Its inverse masses along x, y and z are 0.35, 0.19 and 0.28 per electron mass.
The relaxation and the bands in r²SCAN+rVV10 took 9646 s on 16 CPU cores (AMD EPYC).
In our DFT code, on that code's own k-mesh, r²SCAN without rVV10 gives a gap of 0.84 eV and the hybrid with 23.7% exact exchange 2.25 eV. That share is 1/ε∞, with ε∞ = 4.22 from r²SCAN's linear response for S64, since this one's own ε∞ wasn't calculated. Adding the shift gives 2.25 eV.

F3-1, one ordering of polymorph F3, has 44 atoms in the cell that was calculated.
Its relaxation, from the learned potential's structure, with the volume in Å³/atom, the pressure in GPa, the largest force in eV/Å and the energy in meV/atom above the last step's:
12.595 -2.83 0.720 +4.78
12.345 -2.09 0.716 +4.24
12.278 -0.75 0.349 +1.53
12.324 +0.41 0.201 +0.97
12.324 +0.02 0.108 +0.48
12.305 -0.19 0.238 +0.50
12.347 -0.33 0.188 +0.31
12.365 -0.29 0.168 +0.17
12.365 +0.01 0.066 +0.06
12.374 -0.16 0.061 +0.01
12.375 -0.02 0.039 0.00
Relaxed:
P1; a 7.867, b 8.035, c 10.002, α 78.5, β 76.5, γ 63.0
Na 0.743 0.116 0.366
Li 0.325 0.987 0.596
Li 0.894 0.236 0.655
Li 0.037 0.667 0.395
Li 0.459 0.817 0.120
Li 0.523 0.146 0.903
Li 0.193 0.538 0.882
Cr 0.412 0.351 0.578
Cr 0.833 0.863 0.686
Cr 0.146 0.183 0.323
Cr 0.645 0.590 0.429
Cr 0.876 0.850 0.094
Cr 0.378 0.427 0.159
Cr 0.585 0.637 0.827
Cr 0.125 0.109 0.913
Cu 0.819 0.454 0.111
O 0.627 0.377 0.505
O 0.451 0.156 0.528
O 0.093 0.137 0.488
O 0.132 0.118 0.748
O 0.978 0.635 0.058
O 0.996 0.696 0.763
O 0.771 0.061 0.745
O 0.314 0.002 0.257
O 0.953 0.256 0.251
O 0.001 0.976 0.998
O 0.908 0.879 0.522
O 0.626 0.822 0.718
O 0.846 0.565 0.461
O 0.468 0.762 0.502
O 0.873 0.852 0.256
O 0.660 0.951 0.058
O 0.635 0.622 0.981
O 0.646 0.621 0.262
O 0.238 0.522 0.514
O 0.595 0.321 0.193
O 0.301 0.650 0.159
O 0.722 0.444 0.762
O 0.363 0.685 0.834
O 0.371 0.341 0.745
O 0.376 0.368 0.013
O 0.219 0.366 0.291
O 0.339 0.017 0.953
O 0.006 0.320 0.959
Na has 6 O at 2.27–2.45 Å; Li has 4 to 6 O at 1.94–2.21 Å; Cr has 4 O at 1.59–1.78 Å; Cu has 5 O at 1.95–2.23 Å.
By those neighbours, no two Na share an anion; the Li polyhedra share corners and edges with one another and form isolated groups; the Cr polyhedra share corners with one another and form isolated groups; no two Cu share an anion. All the bonds between cations and anions together form a three-dimensional network.

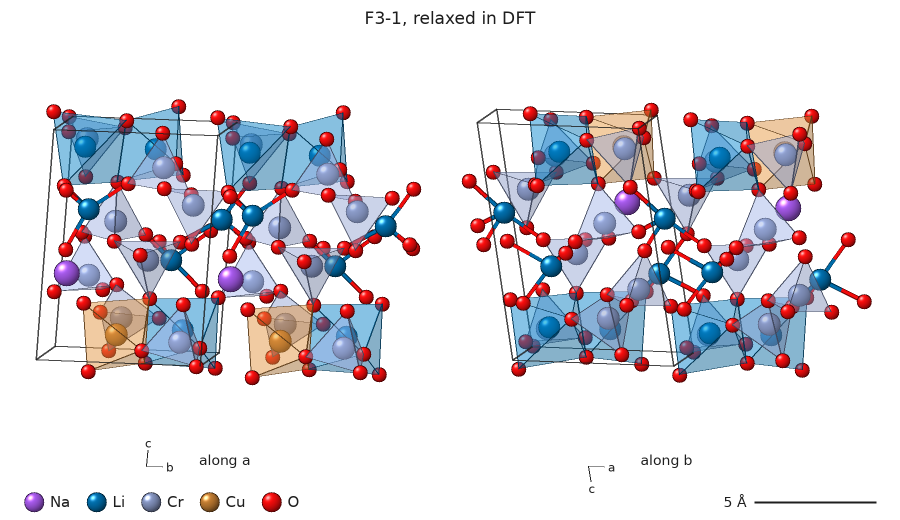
F3-1, relaxed in DFT, seen along a (left) and along b (right), with its conventional cell outlined. Polyhedra are drawn round Li, Cr and Cu where four to nine neighbours enclose it, and the bonds of Na are left out.

Volume 12.37 Å³/atom. Energy +1.7 meV/atom above DFT's lowest, where the learned potential had +1.1 above its own lowest of these.
On the final k-mesh, 4×3×3, the largest force is 0.042 eV/Å.
The gap is 0.88 eV, and the smallest direct one 0.91 eV.
The valence top lies at k = (0.500, 0.000, 0.000) in the calculated cell's axes, and is 59% Cu d, 19% O p and 18% Cr d. Its inverse masses along x, y and z are 0.22, 0.12 and 0.16 per electron mass.
The conduction bottom lies at k = (0.500, 0.333, 0.000) in the calculated cell's axes, and is 72% Cr d and 23% O p. Its inverse masses along x, y and z are 0.36, 0.07 and 0.12 per electron mass.
The relaxation and the bands in r²SCAN+rVV10 took 11429 s on 16 CPU cores (AMD EPYC).
In our DFT code, on that code's own k-mesh, r²SCAN without rVV10 gives a gap of 0.90 eV and the hybrid with 23.7% exact exchange 2.17 eV. That share is 1/ε∞, with ε∞ = 4.22 from r²SCAN's linear response for S64, since this one's own ε∞ wasn't calculated. Adding the shift gives 2.15 eV.
The density of states per eV and atom, smeared by 0.1 eV, against the energy in eV from the valence top. An orbital's share counts only what lies in the atoms' spheres. Energies with no states are left out. Columns: total, O p, Cr d, Cu d.
-7.0: 0.03 0.01 0.01 0.00
-6.8: 0.22 0.11 0.07 0.00
-6.6: 0.44 0.23 0.12 0.00
-6.4: 0.46 0.24 0.14 0.00
-6.2: 0.54 0.26 0.16 0.00
-6.0: 0.92 0.44 0.26 0.01
-5.8: 0.97 0.47 0.27 0.01
-5.6: 1.03 0.50 0.28 0.01
-5.4: 1.04 0.51 0.29 0.01
-5.2: 1.01 0.50 0.28 0.01
-5.0: 0.98 0.50 0.25 0.01
-4.8: 0.86 0.45 0.21 0.01
-4.6: 0.66 0.35 0.15 0.01
-4.4: 0.60 0.34 0.10 0.01
-4.2: 0.59 0.35 0.07 0.01
-4.0: 0.70 0.43 0.05 0.01
-3.8: 0.73 0.46 0.04 0.01
-3.6: 0.68 0.44 0.04 0.01
-3.4: 0.62 0.41 0.03 0.01
-3.2: 0.61 0.40 0.02 0.01
-3.0: 0.67 0.45 0.02 0.02
-2.8: 0.73 0.50 0.02 0.02
-2.6: 0.86 0.61 0.02 0.02
-2.4: 0.88 0.64 0.01 0.02
-2.2: 0.96 0.72 0.01 0.01
-2.0: 1.00 0.76 0.01 0.02
-1.8: 0.29 0.22 0.00 0.01
-1.2: 0.15 0.02 0.00 0.12
-1.0: 0.49 0.07 0.01 0.37
-0.8: 0.04 0.01 0.00 0.03
-0.6: 0.08 0.01 0.01 0.05
-0.4: 0.14 0.02 0.01 0.10
-0.2: 0.06 0.01 0.01 0.03
0.0: 0.17 0.03 0.03 0.09
0.2: 0.01 0.00 0.00 0.01
0.8: 0.10 0.02 0.06 0.00
1.0: 0.55 0.12 0.34 0.01
1.2: 0.84 0.21 0.50 0.01
1.4: 0.80 0.21 0.48 0.01
1.6: 0.44 0.11 0.27 0.01
1.8: 0.67 0.17 0.41 0.01
2.0: 0.45 0.12 0.27 0.01
2.2: 0.27 0.06 0.16 0.00
2.4: 0.38 0.09 0.23 0.00
2.6: 0.05 0.01 0.03 0.00
2.8: 0.04 0.01 0.02 0.00
3.0: 0.48 0.13 0.26 0.00
3.2: 0.65 0.17 0.34 0.00
3.4: 0.77 0.21 0.40 0.00
3.6: 0.98 0.28 0.50 0.00
3.8: 1.13 0.34 0.58 0.01
4.0: 0.46 0.15 0.23 0.00
4.2: 0.03 0.01 0.02 0.00
5.6: 0.01 0.00 0.00 0.00
5.8: 0.02 0.00 0.00 0.00
6.0: 0.04 0.00 0.00 0.00
6.2: 0.04 0.00 0.00 0.00
6.4: 0.04 0.00 0.00 0.00
6.6: 0.06 0.01 0.00 0.00
6.8: 0.07 0.01 0.00 0.00
7.0: 0.07 0.01 0.00 0.00
7.2: 0.08 0.01 0.00 0.00
7.4: 0.10 0.01 0.00 0.00
7.6: 0.12 0.02 0.00 0.00
7.8: 0.11 0.02 0.00 0.00
8.0: 0.12 0.02 0.00 0.00
8.2: 0.15 0.02 0.00 0.00
8.4: 0.14 0.02 0.00 0.00
8.6: 0.20 0.03 0.00 0.00
8.8: 0.21 0.03 0.00 0.00
9.0: 0.16 0.03 0.00 0.00

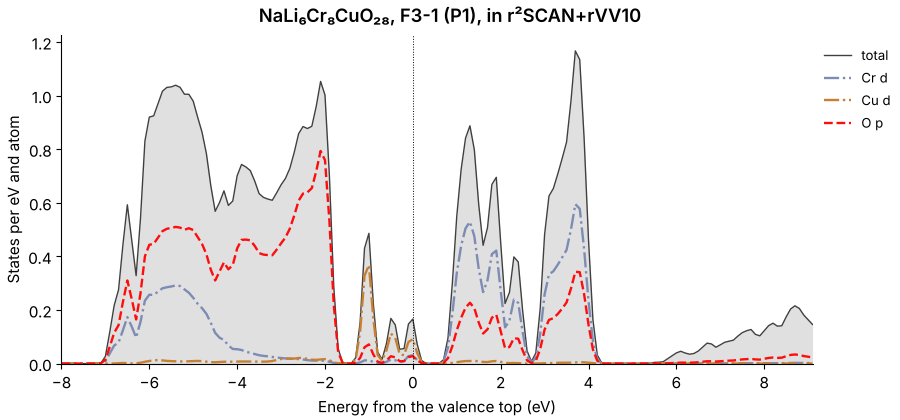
Density of states of F3-1, smeared by 0.1 eV. The gap on the k-mesh is 0.88 eV. The valence top has most weight on Cu d, and the conduction bottom on Cr d. No bands along a path were calculated for this cell of 44 atoms.

F3-10, an ordering of polymorph F3, has 44 atoms in the cell that was calculated.
Relaxed:
P1; a 7.933, b 7.940, c 9.936, α 76.4, β 78.2, γ 63.5
Na 0.315 0.934 0.637
Li 0.877 0.261 0.641
Li 0.020 0.669 0.403
Li 0.761 0.106 0.352
Li 0.858 0.482 0.103
Li 0.467 0.810 0.122
Li 0.193 0.539 0.882
Cr 0.418 0.346 0.572
Cr 0.831 0.861 0.678
Cr 0.128 0.170 0.319
Cr 0.662 0.571 0.425
Cr 0.877 0.881 0.090
Cr 0.366 0.413 0.172
Cr 0.587 0.620 0.838
Cr 0.123 0.146 0.910
Cu 0.543 0.168 0.890
O 0.639 0.355 0.496
O 0.439 0.149 0.541
O 0.087 0.119 0.486
O 0.097 0.170 0.749
O 0.990 0.672 0.045
O 0.015 0.699 0.744
O 0.757 0.056 0.745
O 0.302 0.997 0.256
O 0.938 0.225 0.250
O 0.990 0.028 0.009
O 0.877 0.903 0.510
O 0.646 0.786 0.714
O 0.854 0.540 0.480
O 0.484 0.737 0.489
O 0.869 0.867 0.256
O 0.663 0.978 0.044
O 0.639 0.616 0.988
O 0.673 0.617 0.256
O 0.249 0.522 0.497
O 0.556 0.276 0.243
O 0.320 0.632 0.167
O 0.700 0.413 0.791
O 0.362 0.692 0.836
O 0.386 0.348 0.740
O 0.389 0.361 0.017
O 0.174 0.375 0.278
O 0.345 0.025 0.935
O 0.049 0.353 0.954
Na has 6 O at 2.19–2.55 Å; Li has 4 to 6 O at 1.93–2.38 Å (uncounted ones from 2.44); Cr has 4 O at 1.58–1.79 Å; Cu has 5 O at 1.94–2.24 Å.
By those neighbours, no two Na share an anion; the Li polyhedra share corners and edges with one another and form isolated groups; the Cr polyhedra share corners with one another and form isolated groups; no two Cu share an anion. All the bonds between cations and anions together form a three-dimensional network.
Volume 12.29 Å³/atom. Energy +4.1 meV/atom above DFT's lowest, where the learned potential had +3.8 above its own lowest of these.
On the final k-mesh, 4×4×3, the largest force is 0.034 eV/Å.
The gap is 0.80 eV, and the smallest direct one 0.84 eV.
The valence top lies at k = (0.500, 0.000, 0.000) in the calculated cell's axes, and is 58% Cu d, 21% O p and 18% Cr d. Its inverse masses along x, y and z are 0.37, 0.18 and 0.27 per electron mass.
The conduction bottom lies at k = (0.500, 0.500, 0.000) in the calculated cell's axes, and is 72% Cr d and 22% O p. Its inverse masses along x, y and z are 0.40, 0.19 and 0.22 per electron mass.
The relaxation and the bands in r²SCAN+rVV10 took 10160 s on 16 CPU cores (AMD EPYC).
In our DFT code, on that code's own k-mesh, r²SCAN without rVV10 gives a gap of 0.86 eV and the hybrid with 23.7% exact exchange 2.12 eV. That share is 1/ε∞, with ε∞ = 4.22 from r²SCAN's linear response for S64, since this one's own ε∞ wasn't calculated. Adding the shift gives 2.06 eV.
